# Ion migration: Si4SnPbO12, polymorph F1

The nominal charges in Si4SnPbO12 are Si +4, Sn +4, Pb +4 and O -2.

Barriers to a vacancy's hops by the climbing-image nudged elastic band, in a learned interatomic potential that is given the cell's charge. It asks whether any ion moves easily enough to conduct. Only single vacancies are followed. Interstitials, the cost of making a vacancy, its trapping by dopants, grain boundaries and electronic conduction are left out, and the nuclei are classical. No run with vacancies was made. No barrier was checked in DFT.

Polymorph F1 has several orderings. Only F1-1 was run, and it stands for orderings that have 100% of the weight at 300 K. No run is long enough for the orderings to come to equilibrium, so each keeps the one that it began with unless atoms are seen to move.

## The cell

The hops below are between the numbered atoms of the cell as the potential relaxed it.

Relaxed again in the learned potential, the cell has 18 atoms, with a = 4.648, b = 4.648 and c = 8.812 Å, α = 90.0°, β = 90.0° and γ = 120.0°. Its volume is 9.158 Å³ per atom, 2.0% less than in r²SCAN+rVV10. This is the smallest cell with its shortest edges, and all directions below refer to it.

| Atom | Element | x | y | z |
| --- | --- | --- | --- | --- |
| 1 | O | 0.3603 | 0.3603 | 0.8631 |
| 2 | O | 0.0000 | 0.6397 | 0.8631 |
| 3 | O | 0.6397 | 0.0000 | 0.8631 |
| 4 | O | 0.6279 | 0.0000 | 0.3554 |
| 5 | O | 0.3721 | 0.3721 | 0.3554 |
| 6 | O | 0.0000 | 0.6279 | 0.3554 |
| 7 | O | 0.6397 | 0.6397 | 0.1369 |
| 8 | O | 0.0000 | 0.3603 | 0.1369 |
| 9 | O | 0.3603 | 0.0000 | 0.1369 |
| 10 | O | 0.3721 | 0.0000 | 0.6446 |
| 11 | O | 0.6279 | 0.6279 | 0.6446 |
| 12 | O | 0.0000 | 0.3721 | 0.6446 |
| 13 | Si | 0.6667 | 0.3333 | 0.7545 |
| 14 | Si | 0.3333 | 0.6667 | 0.2455 |
| 15 | Si | 0.3333 | 0.6667 | 0.7545 |
| 16 | Si | 0.6667 | 0.3333 | 0.2455 |
| 17 | Sn | 0.0000 | 0.0000 | 0.0000 |
| 18 | Pb | 0.0000 | 0.0000 | 0.5000 |

## Hops of an O vacancy

Taking out one O ion leaves a cell of charge +2, by the nominal charges, and that was given to the potential. The box was 3×3×2 cells, with 324 sites and a width of 12.1 Å. All energies are differences at one charge. In P-31m the cell's 12 O sites are of 2 kinds, with 59 distinct hops of up to 6.5 Å. The shortest, and any others needed to join the sites, were calculated, 10 in all. A longer hop, or a way through another element's sites, can be easier, so the barriers below are upper bounds in that respect.

For each hop both ends were relaxed, and a band of seven images between them was relaxed with its highest image climbing to the saddle, until no nudged force was over 0.03 eV/Å. Each band follows, with the moving ion's fractional coordinates. Energies are measured from the lowest point of all the bands, which is the vacancy's lowest form and can lie between two sites. A band can settle on a ridge or fail to converge, so those that failed, and those within 0.25 eV of the highest crossing, were tried twice more from other starts. The lowest is kept.

Hop 1 takes the ion from the site of atom 12 in cell [0 0 0] to that of atom 2. At the highest image its neighbours are Si at 1.59, Si at 1.59, O at 2.35, O at 2.35, O at 2.36, O at 2.36 Å. The tries that converged had saddles at 0.764, 0.764 and 0.764 eV.

| Path (Å) | x | y | z | Energy (eV) |
| --- | --- | --- | --- | --- |
| 0.00 | 0.000 | 0.395 | 0.670 | 0.361 |
| 0.33 | 0.000 | 0.421 | 0.691 | 0.456 |
| 0.65 | 0.000 | 0.455 | 0.718 | 0.662 |
| 0.96 | 0.000 | 0.491 | 0.745 | 0.764 |
| 1.21 | 0.000 | 0.521 | 0.768 | 0.691 |
| 1.46 | 0.000 | 0.549 | 0.790 | 0.504 |
| 1.71 | 0.000 | 0.576 | 0.811 | 0.266 |
| 1.98 | 0.000 | 0.600 | 0.831 | 0.072 |
| 2.25 | 0.000 | 0.616 | 0.846 | 0.002 |

Hop 2 takes the ion from the site of atom 5 in cell [0 0 0] to that of atom 4. At the highest image its neighbours are Si at 1.63, Pb at 2.22, O at 2.35, O at 2.37, O at 2.46, O at 2.48 Å. The tries that converged had saddles at 1.521, 1.520 and 1.520 eV.

| Path (Å) | x | y | z | Energy (eV) |
| --- | --- | --- | --- | --- |
| 0.00 | 0.378 | 0.372 | 0.351 | 0.002 |
| 0.34 | 0.396 | 0.342 | 0.363 | 0.275 |
| 0.68 | 0.419 | 0.299 | 0.376 | 0.798 |
| 1.01 | 0.444 | 0.253 | 0.385 | 1.154 |
| 1.34 | 0.470 | 0.204 | 0.390 | 1.401 |
| 1.67 | 0.495 | 0.152 | 0.389 | 1.520 |
| 2.12 | 0.528 | 0.090 | 0.378 | 1.146 |
| 2.58 | 0.576 | 0.043 | 0.366 | 0.308 |
| 3.05 | 0.622 | 0.019 | 0.356 | 0.002 |

Hop 3 takes the ion from the site of atom 12 in cell [0 0 0] to that of atom 1. At the highest image its neighbours are Si at 1.64, O at 2.27, O at 2.30, Si at 2.38, O at 2.39, O at 2.48 Å. The tries that converged had saddles at 2.419, 2.418 and 2.418 eV.

| Path (Å) | x | y | z | Energy (eV) |
| --- | --- | --- | --- | --- |
| 0.00 | 0.009 | 0.368 | 0.652 | 0.361 |
| 0.38 | 0.020 | 0.342 | 0.675 | 0.530 |
| 0.77 | 0.045 | 0.315 | 0.703 | 1.117 |
| 1.14 | 0.084 | 0.298 | 0.730 | 1.976 |
| 1.52 | 0.130 | 0.290 | 0.758 | 2.418 |
| 1.91 | 0.187 | 0.294 | 0.787 | 1.923 |
| 2.30 | 0.249 | 0.309 | 0.812 | 0.942 |
| 2.69 | 0.308 | 0.333 | 0.837 | 0.213 |
| 3.08 | 0.348 | 0.357 | 0.859 | 0.001 |

Hop 4 takes the ion from the site of atom 9 in cell [0 0 0] to that of atom 7. At the highest image its neighbours are Si at 1.62, Sn at 2.21, O at 2.32, Si at 2.37, O at 2.39, O at 2.42 Å. The tries that converged had saddles at 2.147, 2.147 and 2.147 eV.

| Path (Å) | x | y | z | Energy (eV) |
| --- | --- | --- | --- | --- |
| 0.00 | 0.366 | -0.001 | 0.140 | 0.362 |
| 0.45 | 0.388 | 0.066 | 0.127 | 0.804 |
| 0.89 | 0.419 | 0.156 | 0.113 | 1.419 |
| 1.33 | 0.454 | 0.255 | 0.106 | 1.896 |
| 1.78 | 0.490 | 0.358 | 0.109 | 2.147 |
| 2.14 | 0.521 | 0.434 | 0.117 | 1.848 |
| 2.51 | 0.562 | 0.511 | 0.124 | 1.147 |
| 2.88 | 0.608 | 0.579 | 0.130 | 0.533 |
| 3.23 | 0.639 | 0.622 | 0.136 | 0.362 |

Hop 5 takes the ion from the site of atom 7 in cell [0 0 1] to that of atom 1. At the highest image its neighbours are Sn at 2.22, Sn at 2.23, O at 2.53, O at 2.53, O at 2.53, O at 2.53 Å. The tries that converged had saddles at 3.148, 3.148 and 3.148 eV.

| Path (Å) | x | y | z | Energy (eV) |
| --- | --- | --- | --- | --- |
| 0.00 | 0.627 | 0.628 | 1.126 | 0.361 |
| 0.42 | 0.598 | 0.598 | 1.106 | 0.585 |
| 0.82 | 0.564 | 0.564 | 1.073 | 1.533 |
| 1.23 | 0.533 | 0.533 | 1.037 | 2.688 |
| 1.64 | 0.499 | 0.500 | 1.000 | 3.148 |
| 2.04 | 0.466 | 0.466 | 0.963 | 2.679 |
| 2.44 | 0.436 | 0.436 | 0.927 | 1.544 |
| 2.86 | 0.401 | 0.402 | 0.894 | 0.584 |
| 3.26 | 0.373 | 0.373 | 0.875 | 0.361 |

Hop 6 takes the ion from the site of atom 10 in cell [0 0 0] to that of atom 4. At the highest image its neighbours are Pb at 2.22, Pb at 2.22, O at 2.56, O at 2.56, O at 2.56, O at 2.56 Å. The tries that converged had saddles at 2.670, 2.670 and 2.670 eV.

| Path (Å) | x | y | z | Energy (eV) |
| --- | --- | --- | --- | --- |
| 0.00 | 0.381 | 0.000 | 0.635 | 0.001 |
| 0.41 | 0.412 | 0.000 | 0.615 | 0.219 |
| 0.82 | 0.443 | 0.000 | 0.579 | 1.196 |
| 1.24 | 0.470 | 0.000 | 0.540 | 2.265 |
| 1.65 | 0.500 | 0.000 | 0.500 | 2.670 |
| 2.06 | 0.529 | 0.000 | 0.460 | 2.265 |
| 2.46 | 0.556 | 0.000 | 0.423 | 1.258 |
| 2.87 | 0.586 | 0.000 | 0.387 | 0.261 |
| 3.28 | 0.619 | 0.000 | 0.365 | 0.000 |

Hop 7 takes the ion from the site of atom 3 in cell [−1 0 0] to that of atom 1. At the highest image its neighbours are Sn at 1.90, Si at 2.16, Si at 2.16, O at 2.23, O at 2.29, O at 2.67 Å. The tries that converged had saddles at 3.113, 3.113 and 3.113 eV.

| Path (Å) | x | y | z | Energy (eV) |
| --- | --- | --- | --- | --- |
| 0.00 | -0.352 | 0.001 | 0.866 | 0.361 |
| 0.45 | -0.286 | 0.032 | 0.854 | 0.729 |
| 0.89 | -0.195 | 0.086 | 0.849 | 1.725 |
| 1.34 | -0.097 | 0.143 | 0.843 | 2.652 |
| 1.79 | 0.001 | 0.196 | 0.841 | 3.113 |
| 2.24 | 0.099 | 0.241 | 0.843 | 2.638 |
| 2.69 | 0.198 | 0.282 | 0.849 | 1.689 |
| 3.14 | 0.289 | 0.319 | 0.855 | 0.699 |
| 3.57 | 0.351 | 0.352 | 0.866 | 0.361 |

Hop 8 takes the ion from the site of atom 8 in cell [0 0 1] to that of atom 1. At the highest image its neighbours are Sn at 1.88, O at 2.35, O at 2.35, Si at 2.36, Si at 2.37, O at 2.71 Å.

| Path (Å) | x | y | z | Energy (eV) |
| --- | --- | --- | --- | --- |
| 0.00 | -0.004 | 0.352 | 1.133 | 0.363 |
| 0.46 | 0.037 | 0.373 | 1.109 | 0.789 |
| 0.92 | 0.103 | 0.397 | 1.078 | 1.752 |
| 1.38 | 0.166 | 0.414 | 1.041 | 2.819 |
| 1.85 | 0.207 | 0.414 | 1.000 | 3.515 |
| 2.31 | 0.248 | 0.414 | 0.959 | 2.819 |
| 2.77 | 0.294 | 0.397 | 0.922 | 1.750 |
| 3.24 | 0.336 | 0.372 | 0.891 | 0.775 |
| 3.71 | 0.356 | 0.351 | 0.867 | 0.361 |

Hop 9 takes the ion from the site of atom 6 in cell [0 −1 0] to that of atom 5. At the highest image its neighbours are Pb at 1.96, O at 2.17, Si at 2.22, Si at 2.22, O at 2.29, O at 2.68 Å. The tries that converged had saddles at 2.998, 2.998 and 2.998 eV.

| Path (Å) | x | y | z | Energy (eV) |
| --- | --- | --- | --- | --- |
| 0.00 | 0.000 | -0.364 | 0.357 | 0.002 |
| 0.34 | 0.017 | -0.318 | 0.346 | 0.198 |
| 0.69 | 0.050 | -0.249 | 0.339 | 0.942 |
| 1.05 | 0.094 | -0.170 | 0.335 | 1.913 |
| 1.42 | 0.140 | -0.086 | 0.332 | 2.684 |
| 1.81 | 0.184 | 0.000 | 0.330 | 2.998 |
| 2.40 | 0.247 | 0.132 | 0.334 | 2.296 |
| 2.99 | 0.306 | 0.263 | 0.340 | 0.753 |
| 3.59 | 0.365 | 0.364 | 0.357 | 0.001 |

Hop 10 takes the ion from the site of atom 11 in cell [0 −1 0] to that of atom 4. At the highest image its neighbours are Pb at 1.93, O at 2.36, O at 2.36, Si at 2.53, Si at 2.53, O at 2.68 Å. The tries that converged had saddles at 3.391, 3.391 and 3.391 eV.

| Path (Å) | x | y | z | Energy (eV) |
| --- | --- | --- | --- | --- |
| 0.00 | 0.634 | -0.371 | 0.641 | 0.000 |
| 0.41 | 0.619 | -0.362 | 0.627 | 0.189 |
| 0.81 | 0.596 | -0.331 | 0.599 | 1.031 |
| 1.21 | 0.577 | -0.293 | 0.569 | 1.988 |
| 1.60 | 0.572 | -0.253 | 0.535 | 2.945 |
| 1.99 | 0.574 | -0.213 | 0.500 | 3.391 |
| 2.62 | 0.573 | -0.150 | 0.445 | 2.381 |
| 3.26 | 0.602 | -0.059 | 0.395 | 0.801 |
| 3.91 | 0.634 | 0.004 | 0.359 | 0.000 |

A hop's forward barrier is its saddle less its start, and its backward one the saddle less its end. The last column is the furthest that any other atom ends from where it began, which is large when the hop rearranges its surroundings.

| Hop | Length (Å) | Start (eV) | Saddle (eV) | End (eV) | Forward (eV) | Back (eV) | Steps | Others move (Å) |
| --- | --- | --- | --- | --- | --- | --- | --- | --- |
| 1 | 2.29 | 0.361 | 0.764 | 0.002 | 0.403 | 0.762 | 70 | 0.33 |
| 2 | 2.54 | 0.002 | 1.520 | 0.002 | 1.518 | 1.518 | 65 | 0.32 |
| 3 | 2.57 | 0.361 | 2.418 | 0.001 | 2.056 | 2.417 | 66 | 0.37 |
| 4 | 2.58 | 0.362 | 2.147 | 0.362 | 1.785 | 1.785 | 60 | 0.34 |
| 5 | 2.74 | 0.361 | 3.148 | 0.361 | 2.787 | 2.786 | 63 | 0.25 |
| 6 | 2.81 | 0.001 | 2.670 | 0.000 | 2.669 | 2.669 | 62 | 0.26 |
| 7 | 2.90 | 0.361 | 3.113 | 0.361 | 2.752 | 2.751 | 62 | 0.37 |
| 8 | 2.94 | 0.363 | 3.515 | 0.361 | 3.152 | 3.154 | 54 | 0.36 |
| 9 | 3.00 | 0.002 | 2.998 | 0.001 | 2.996 | 2.996 | 65 | 0.30 |
| 10 | 3.08 | 0.000 | 3.391 | 0.000 | 3.391 | 3.390 | 77 | 0.31 |

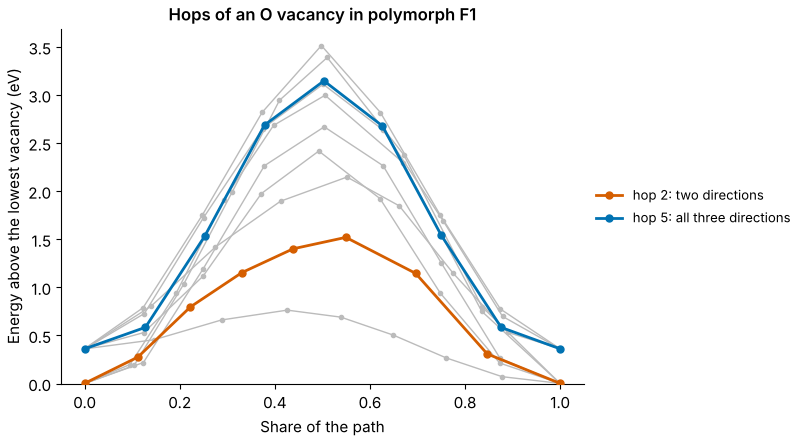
The energy along 10 hops of an O vacancy in polymorph F1, with a point for each image of the band. The coloured ones are those that first open a way across the crystal.

The ends also give a vacancy's energy on each kind of site. Where the lowest and highest differ, the vacancy can relax in more than one way.

| Atoms | Lowest end (eV) | Highest end (eV) |
| --- | --- | --- |
| 4, 5, 6, 10, 11 and 12 | 0.000 | 0.002 |
| 1, 2, 3, 7, 8 and 9 | 0.361 | 0.363 |

An easy hop may only rattle a vacancy between two sites. So the hops and their copies under the symmetry were added in order of their saddles, until they joined a site to its own image in another cell. That saddle, measured from the lowest vacancy, is the barrier to crossing the crystal.

| Crosses | Barrier (eV) | Set by hop |
| --- | --- | --- |
| within the (0 0 1) planes | 1.520 | 2 |
| in all three directions | 3.148 | 5 |

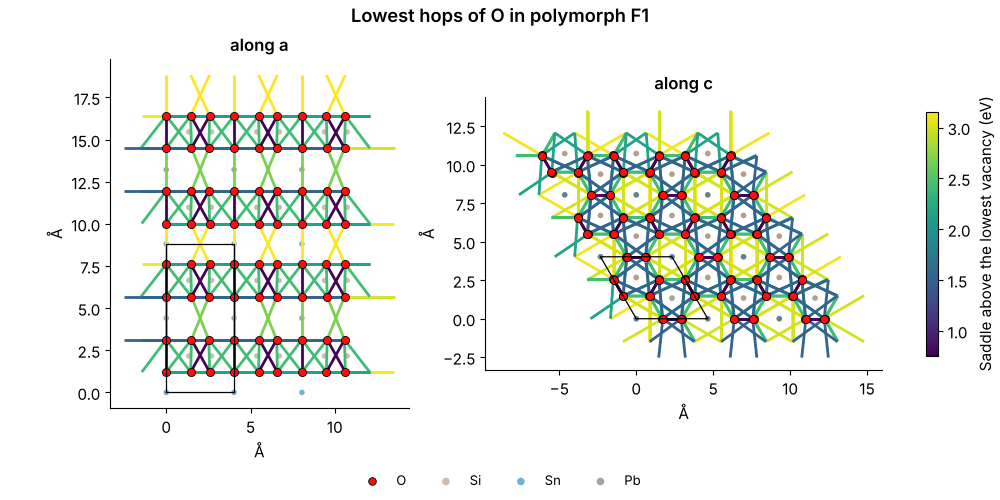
The O sites of polymorph F1 (outlined) and the hops between them whose saddles lie at most 3.15 eV above the lowest vacancy, drawn as straight lines and coloured by that height. They cross the crystal in all three directions. The black outline is the smallest cell (a, b, c = 4.65, 4.65, 8.81 Å; α, β, γ = 90°, 90°, 120°), whose axes needn't be the conventional cell's. Hops that overlap in projection may lie at different depths.

A vacancy's strain and charge reach its images, so the limiting hops were found again in 5×4×2 cells (720 sites, 16.1 Å wide). The largest of the changes in a hop's forward barrier, its backward barrier and its saddle's height above the band's lowest point is taken as the error, or 0.01 eV if it's less.

| Hop | The band's energies in the larger box (eV) | Forward and back there (eV) | In the first box (eV) |
| --- | --- | --- | --- |
| 2 | 0.000, 0.220, 0.757, 1.119, 1.350, 1.458, 1.062, 0.267, -0.001 | 1.458, 1.459 | 1.518, 1.518 |
| 5 | 0.000, 0.112, 0.685, 1.612, 2.429, 2.711, 1.917, 0.444, 0.003 | 2.711, 2.708 | 2.787, 2.786 |

An O vacancy crosses the crystal within the (0 0 1) planes over 1.52 ± 0.06 eV and in all three directions over 3.15 ± 0.08 eV. The error is the change in the limiting hop's own barrier in a larger box,
  though a way in more directions may need an earlier row's hop too, and share its error. It leaves out any change in that hop's height above the lowest vacancy, and the potential's own error.

With no vacancies put in, no diffusion of O through the framework was resolved in 40 ps at up to 1875 K.

No run with vacancies was made.


